# Phonon polaritons: ErAs3O9, polymorph S2

The nominal charges in ErAs3O9 are Er +3, As +5 and O -2.

The modes are from r²SCAN+rVV10, and the response to a field from r²SCAN, in our DFT code. The log of the vibrations tells of the 4f electrons.

Light and a polar vibration of the same frequency mix into a phonon polariton. Its wave vector is k = 2πν√ε(ν), where ε(ν) is ε∞ plus each mode's S/(ν₀² − ν²). The strengths S follow from the Born charges and the modes, and are printed in the log of the infrared spectrum.

With ε∞ of 3.743, 3.743 and 3.178 along x, y and z, and without damping, these give the following. A dash marks a negative permittivity, at which no wave travels.

| cm⁻¹ | ε xx | ε yy | ε zz | k/2π along x, y, z's fields (cm⁻¹) |
| --- | --- | --- | --- | --- |
| 10.4 | 13.01 | 13.01 | 8.57 | 38 38 30 |
| 20.4 | 13.08 | 13.08 | 8.62 | 74 74 60 |
| 30.4 | 13.22 | 13.22 | 8.71 | 111 111 90 |
| 40.4 | 13.42 | 13.42 | 8.83 | 148 148 120 |
| 50.4 | 13.70 | 13.70 | 8.99 | 187 187 151 |
| 60.4 | 14.11 | 14.11 | 9.22 | 227 227 183 |
| 70.4 | 14.71 | 14.71 | 9.51 | 270 270 217 |
| 80.4 | 15.64 | 15.64 | 9.91 | 318 318 253 |
| 90.4 | 17.25 | 17.25 | 10.45 | 375 375 292 |
| 100.4 | 20.79 | 20.79 | 11.20 | 458 458 336 |
| 110.4 | 35.89 | 35.89 | 12.31 | 661 661 387 |
| 120.4 | -20.20 | -20.20 | 14.10 | – – 452 |
| 130.4 | 3.72 | 3.72 | 17.38 | 252 252 544 |
| 140.4 | 9.26 | 9.26 | 25.32 | 427 427 706 |
| 150.4 | 22.41 | 22.41 | 71.26 | 712 712 1270 |
| 160.4 | 3.38 | 3.38 | -40.74 | 295 295 – |
| 170.4 | 7.44 | 7.44 | -11.12 | 465 465 – |
| 180.4 | 8.96 | 8.96 | -4.44 | 540 540 – |
| 190.4 | 9.95 | 9.95 | -1.47 | 601 601 – |
| 200.4 | 10.76 | 10.76 | 0.22 | 657 657 94 |
| 210.4 | 11.51 | 11.51 | 1.33 | 714 714 243 |
| 220.4 | 12.29 | 12.29 | 2.15 | 773 773 323 |
| 230.4 | 13.17 | 13.17 | 2.83 | 836 836 388 |
| 240.4 | 14.27 | 14.27 | 3.61 | 908 908 457 |
| 250.4 | 15.95 | 15.95 | -20.87 | 1000 1000 – |
| 260.4 | 21.10 | 21.10 | 3.05 | 1196 1196 455 |
| 270.4 | 10.42 | 10.42 | 3.64 | 873 873 516 |
| 280.4 | 16.16 | 16.16 | 4.02 | 1127 1127 562 |
| 290.4 | 19.67 | 19.67 | 4.35 | 1288 1288 606 |
| 300.4 | 24.82 | 24.82 | 4.69 | 1496 1496 651 |
| 310.4 | 37.50 | 37.50 | 5.13 | 1901 1901 703 |
| 320.4 | -103726.41 | -103726.41 | 5.89 | – – 778 |
| 330.4 | 1.01 | 1.01 | 9.37 | 332 332 1011 |
| 340.4 | 21.30 | 21.30 | 1.03 | 1571 1571 346 |
| 350.4 | 66.22 | 66.22 | 3.59 | 2851 2851 664 |
| 360.4 | -81.32 | -81.32 | 4.28 | – – 745 |
| 370.4 | -19.11 | -19.11 | 4.69 | – – 802 |
| 380.4 | 34.65 | 34.65 | 5.04 | 2239 2239 854 |
| 390.4 | -5.77 | -5.77 | 5.42 | – – 909 |
| 400.4 | -1.55 | -1.55 | 6.27 | – – 1003 |
| 410.4 | 1.11 | 1.11 | 4.86 | 433 433 904 |
| 420.4 | 3.19 | 3.19 | 5.74 | 751 751 1008 |
| 430.4 | 5.02 | 5.02 | 6.31 | 964 964 1081 |
| 440.4 | 6.81 | 6.81 | 7.09 | 1149 1149 1173 |
| 450.4 | 8.73 | 8.73 | 8.80 | 1331 1331 1336 |
| 460.4 | 11.01 | 11.01 | 25.86 | 1527 1527 2341 |
| 470.4 | 14.00 | 14.00 | 0.93 | 1760 1760 453 |
| 480.4 | 18.46 | 18.46 | 3.90 | 2064 2064 948 |
| 490.4 | 26.45 | 26.45 | 4.93 | 2522 2522 1089 |
| 500.4 | 46.43 | 46.43 | 5.58 | 3410 3410 1182 |
| 510.4 | 214.13 | 214.13 | 6.10 | 7469 7469 1261 |
| 520.4 | -74.13 | -74.13 | 6.61 | – – 1338 |
| 530.4 | -29.61 | -29.61 | 7.13 | – – 1416 |
| 540.4 | -17.42 | -17.42 | 7.72 | – – 1501 |
| 550.4 | -11.58 | -11.58 | 8.41 | – – 1596 |
| 560.4 | -8.01 | -8.01 | 9.27 | – – 1706 |
| 570.4 | -6.19 | -6.19 | 10.38 | – – 1837 |
| 580.4 | -3.63 | -3.63 | 11.91 | – – 2003 |
| 590.4 | -1.80 | -1.80 | 14.20 | – – 2225 |
| 600.4 | 0.19 | 0.19 | 18.05 | 261 261 2551 |
| 610.4 | 2.90 | 2.90 | 26.03 | 1040 1040 3114 |
| 620.4 | 10.02 | 10.02 | 53.40 | 1964 1964 4534 |
| 630.4 | -285.31 | -285.31 | -203.78 | – – – |
| 640.4 | -13.09 | -13.09 | -28.53 | – – – |
| 650.4 | -7.03 | -7.03 | -12.71 | – – – |
| 660.4 | -4.73 | -4.73 | -5.92 | – – – |
| 670.4 | -3.42 | -3.42 | 0.01 | – – 61 |
| 680.4 | -2.51 | -2.51 | 39.26 | – – 4263 |
| 690.4 | -1.78 | -1.78 | -12.26 | – – – |
| 700.4 | -1.10 | -1.10 | -6.44 | – – – |
| 710.4 | -0.13 | -0.13 | -4.31 | – – – |
| 720.4 | 331.60 | 331.60 | -3.09 | 13118 13118 – |
| 730.4 | -1.76 | -1.76 | -2.25 | – – – |
| 740.4 | -0.93 | -0.93 | -1.62 | – – – |
| 750.4 | -0.52 | -0.52 | -1.14 | – – – |
| 760.4 | -0.22 | -0.22 | -0.74 | – – – |
| 770.4 | 0.02 | 0.02 | -0.40 | 104 104 – |
| 780.4 | 0.22 | 0.22 | 0.13 | 367 367 278 |
| 790.4 | 0.40 | 0.40 | 0.07 | 500 500 207 |
| 800.4 | 0.56 | 0.56 | 0.29 | 598 598 430 |
| 810.4 | 0.70 | 0.70 | 0.48 | 679 679 559 |
| 820.4 | 0.83 | 0.83 | 0.64 | 749 749 655 |
| 830.4 | 0.95 | 0.95 | 0.78 | 811 811 735 |
| 840.4 | 1.06 | 1.06 | 0.91 | 867 867 803 |
| 850.4 | 1.17 | 1.17 | 1.03 | 918 918 863 |
| 860.4 | 1.26 | 1.26 | 1.14 | 966 966 918 |
| 870.4 | 1.35 | 1.35 | 1.23 | 1012 1012 967 |
| 880.4 | 1.43 | 1.43 | 1.32 | 1054 1054 1013 |
| 890.4 | 1.51 | 1.51 | 1.41 | 1095 1095 1056 |
| 900.4 | 1.59 | 1.59 | 1.48 | 1134 1134 1096 |
| 910.4 | 1.66 | 1.66 | 1.55 | 1172 1172 1134 |
| 920.4 | 1.72 | 1.72 | 1.62 | 1208 1208 1170 |
| 930.4 | 1.78 | 1.78 | 1.68 | 1243 1243 1205 |
| 940.4 | 1.84 | 1.84 | 1.73 | 1277 1277 1238 |
| 950.4 | 1.90 | 1.90 | 1.79 | 1310 1310 1270 |
| 960.4 | 1.95 | 1.95 | 1.84 | 1342 1342 1301 |
| 970.4 | 2.00 | 2.00 | 1.88 | 1373 1373 1331 |
| 980.4 | 2.05 | 2.05 | 1.93 | 1404 1404 1361 |

Where some of the whole tensor's principal values are negative and others positive the crystal is hyperbolic, and guides light on cones. These are the ranges over which the number of negative values stays the same, leaving out those narrower than 3 cm⁻¹:

| From (cm⁻¹) | To (cm⁻¹) | Signs |
| --- | --- | --- |
| 116 | 127 | two negative |
| 158 | 199 | one principal value negative |
| 321 | 330 | two negative |
| 335 | 339 | one principal value negative |
| 356 | 379 | two negative |
| 381 | 405 | two negative |
| 462 | 469 | one principal value negative |
| 513 | 599 | two negative |
| 630 | 670 | all three negative |
| 670 | 682 | two negative |
| 682 | 711 | all three negative |
| 711 | 720 | one principal value negative |
| 720 | 770 | all three negative |
| 770 | 780 | one principal value negative |
| 781 | 788 | one principal value negative |

A flat face binds a surface polariton near where ε rises through −1, and a small sphere resonates where it rises through −2. Taking each axis as if it were isotropic, and leaving out crossings that lie within 1 cm⁻¹ of a mode with strength along that axis:

| Axis | ε = −1 (cm⁻¹) | ε = −2 (cm⁻¹) |
| --- | --- | --- |
| x | 126, 157, 267, 330, 379, 402, 595, 702, 739 | 125, 157, 267, 329, 379, 399, 589, 687, 729 |
| y | 126, 157, 267, 330, 379, 402, 595, 702, 739 | 125, 157, 267, 329, 379, 399, 589, 687, 729 |
| z | 193, 252, 338, 468, 669, 754 | 188, 251, 338, 467, 667, 734 |

With a break of under 0.5 cm⁻¹ taken as none, the widest band in which ε is under −1 is 513.1–594.7 cm⁻¹ along x, 513.1–594.7 cm⁻¹ along y and 682.1–753.6 cm⁻¹ along z. Such a band can end within 1 cm⁻¹ of a mode, and so at a crossing that the table leaves out.

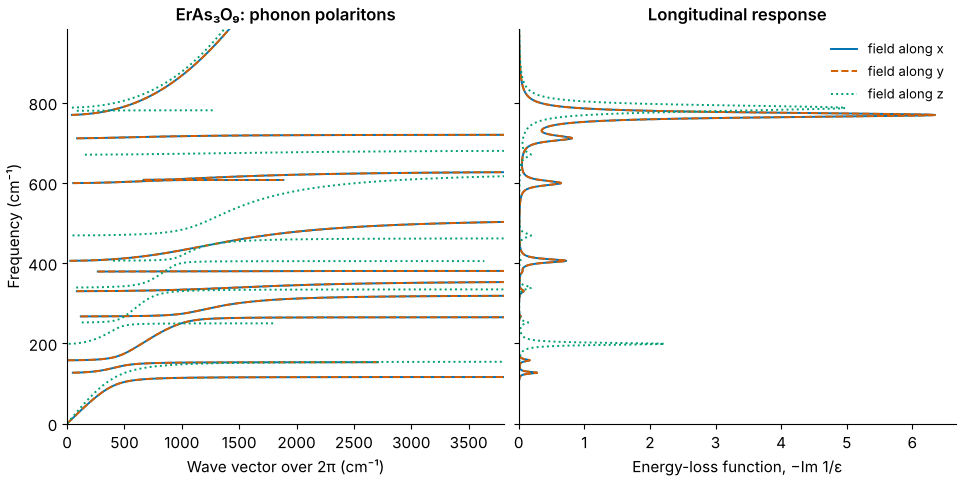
Left: the dispersion of light in polymorph S2 of ErAs3O9, without damping, for a field along each Cartesian axis. No wave travels where a curve is missing. Right: the energy-loss function with the assumed widths, which peaks at the longitudinal frequencies.

The widest ranges over which it is hyperbolic without a break, on a grid with steps of 0.16 cm⁻¹, are 513–599, 158–199 and 381–405 cm⁻¹.
